# Permittivity and Born charges: Zr5Po4F12, polymorph S2

The nominal charges in Zr5Po4F12 are Zr +4, Po -2 and F -1.

## The electrons' response

A steady field polarises the electrons while the nuclei stay where they are. Density-functional perturbation theory gives that response, local fields included, here in r²SCAN in our DFT code, starting from a mesh of 4×4×2 k-points. The cell is the one that was relaxed for the vibrations, in r²SCAN+rVV10, and the axes are its Cartesian ones. The gap in this run is 0.54 eV. Our DFT code warns that this mesh is coarse for a field, which can put ε∞ off by several percent.

It printed the following, with the sites numbered from 0 in the order F1, F2, F3, F4, F5, F6, F7, F8, F9, F10, F11, F12, F13, F14, F15, F16, F17, F18, F19, F20, F21, F22, F23, F24, Zr1, Zr2, Zr3, Zr4, Zr5, Zr6, Zr7, Zr8, Zr9, Zr10, Po1, Po2, Po3, Po4, Po5, Po6, Po7, Po8.

```
  ε∞ (high-frequency dielectric tensor):
       13.309622    -0.005509     0.006075
       -0.005509     4.578817    -0.296905
        0.006075    -0.296905     5.370620
  Born effective charges Z* (e; rows j = field, columns β = displacement):
    site 0:
        -0.65868   -0.08797    0.04429
        -0.08412   -1.19747   -0.64914
        -0.07068   -0.26304   -2.40540
    site 1:
        -2.13318    0.00200   -0.00046
         0.00162   -1.01843    0.12085
        -0.00587   -0.19247   -0.62546
    site 2:
        -0.84653   -0.05457    0.08815
         0.02969   -0.66235    0.02684
        -0.19210   -0.16288   -1.86374
    site 3:
        -0.37414    0.16152    0.44329
         0.09734   -1.38964   -1.07792
         0.33734   -1.85725   -4.09034
    site 4:
        -0.82508    0.01804   -0.10131
        -0.04306   -0.92581    0.96019
         0.26270    1.99213   -5.27508
    site 5:
        -2.93687   -0.00145   -0.00981
         0.00100   -0.75259   -0.08284
        -0.00117   -0.10893   -0.86301
    site 6:
        -0.65988   -0.26205    0.01837
        -0.07443   -2.08212    0.22504
        -0.00486   -0.45501   -1.42765
    site 7:
        -3.49151    0.01398    0.00956
        -0.01513   -0.74796   -0.15725
         0.00404    0.04758   -0.46555
    site 8:
        -1.60985    0.00523    0.00670
        -0.00032   -0.47446    0.03578
        -0.00426   -0.16356   -2.14830
    site 9:
        -0.96098    0.10361   -0.01156
         0.06030   -3.05453    0.38066
         0.03099    0.94208   -1.22456
    site 10:
        -2.04010   -0.00146    0.00793
        -0.00266   -1.03259   -0.27421
         0.00340   -0.37649   -0.77898
    site 11:
        -0.81548   -0.01304    0.09858
         0.03873   -0.92693    0.95335
        -0.23944    2.00775   -5.27509
    site 12:
        -0.65951    0.08478   -0.02879
         0.07749   -1.17369   -0.58604
         0.09516   -0.21608   -2.38708
    site 13:
        -3.18244    0.00067   -0.00359
        -0.00726   -0.53526    0.14867
         0.00631    0.02650   -1.40863
    site 14:
        -0.81658    0.07214   -0.09815
        -0.03082   -0.66919    0.03425
         0.19771   -0.15771   -1.84649
    site 15:
        -0.38289   -0.16074   -0.44408
        -0.10250   -1.38364   -1.07336
        -0.32466   -1.84271   -4.08576
    site 16:
        -0.88636   -0.24798   -0.04762
        -0.01923   -1.56969   -0.27096
        -0.01361   -0.49430   -1.60205
    site 17:
        -2.01983   -0.00540    0.00975
        -0.00963   -1.16236   -0.07375
         0.00601   -0.05235   -1.04503
    site 18:
        -0.65836    0.25938   -0.01444
         0.06137   -2.07586    0.22169
         0.01807   -0.46750   -1.42016
    site 19:
        -3.19502   -0.01698    0.01262
         0.01054   -0.78159   -0.09956
        -0.00883   -0.03736   -0.48868
    site 20:
        -2.54248   -0.00320   -0.00247
        -0.00421   -0.68447   -0.10826
         0.00130   -0.36515   -1.08697
    site 21:
        -0.95830   -0.09967    0.01995
        -0.07078   -3.03651    0.36314
        -0.01883    0.93334   -1.21186
    site 22:
        -0.87819    0.23456    0.04537
         0.01153   -1.58323   -0.29706
         0.02616   -0.49177   -1.57039
    site 23:
        -2.77356    0.00125   -0.00518
         0.00940   -0.48337   -0.06494
        -0.00774   -0.42328   -1.15314
    site 24:
         8.40401    0.03821   -0.36073
         0.04515    0.54122   -0.10594
        -0.01462   -0.39111    2.07984
    site 25:
         5.53653   -0.42434    0.09967
         0.11989    3.89090   -0.99880
        -0.10717   -0.51762    6.96363
    site 26:
         5.06667    0.14274   -0.34645
        -0.15622    5.88628    0.64215
        -0.19211    0.55135    6.90119
    site 27:
         5.51214    0.22746   -0.37432
         0.07413    2.91815    0.16446
        -0.19374    1.29992    7.79170
    site 28:
         4.45312    0.07004    0.03855
         0.06247    2.31816   -0.05221
        -0.08540   -0.31030    3.27652
    site 29:
         8.13814   -0.09672    0.37572
        -0.06237    0.59462   -0.12934
         0.01200   -0.37227    2.11197
    site 30:
         5.53206    0.41450   -0.08476
        -0.13700    3.89791   -0.98361
         0.13385   -0.54651    6.99117
    site 31:
         5.05843   -0.14421    0.33736
         0.15466    5.87137    0.61362
         0.17782    0.53435    6.85795
    site 32:
         5.49998   -0.25554    0.38587
        -0.08591    2.93803    0.17265
         0.20934    1.29198    7.79057
    site 33:
         4.57479   -0.05673   -0.07315
        -0.05121    2.34172   -0.04394
         0.07554   -0.40138    3.24313
    site 34:
        -2.09218    0.00662    0.00336
         0.01542   -0.29696    0.61732
        -0.01630    0.47768   -1.26213
    site 35:
        -3.14083   -0.03569    0.11207
         0.01401   -0.27949    0.14551
        -0.01409    0.32502   -0.71419
    site 36:
        -1.16568    0.01229   -0.10043
         0.02058   -0.29302    0.13368
        -0.00484    0.13889   -0.68573
    site 37:
        -3.79964    0.02895   -0.00972
         0.01006   -0.11085    0.00743
        -0.01275   -0.47333   -1.38657
    site 38:
        -2.26843   -0.00339    0.00275
        -0.00036   -0.12381    0.69260
        -0.01321    0.35725   -1.37666
    site 39:
        -2.60244    0.06603   -0.11357
         0.00933   -0.20067    0.15542
        -0.00245    0.31586   -0.66979
    site 40:
        -1.43321    0.01314    0.09107
         0.00443   -0.40521    0.20376
        -0.03212    0.14305   -0.78374
    site 41:
        -4.96768   -0.00604   -0.02038
         0.02807   -0.08460    0.11006
        -0.01686   -0.24440   -1.37947
  Z* charge neutrality: 8.388e-1 e pre-enforcement
  solved inside a basis spanned on kpoints, on 10×8×6 k-points, which do not settle them: ε∞ is read to err by 4.8e-1, Z* by 2.8e-1 e
```

From the change between its meshes, our DFT code puts the error of ε∞ at 0.48 and that of the charges at 0.28 e.

The principal values of the electronic permittivity ε∞ are 4.480, 5.470 and 13.310, with a mean of 7.753. Their square roots, 2.117, 2.339 and 3.648, are the refractive indices well below the gap and above the vibrations.

## Born charges

A Born charge Z*(αβ) is the dipole along α that appears for each Å that the atom moves along β, which is also the force along β in a field along α. The charges have to sum to zero over the cell. Our DFT code's raw ones missed that by 0.84 e, which it took off itself. The printed tensors come to the following in e, for one atom of each site:

| Site | Atoms | Mean | Principal values of the symmetric part |
| --- | --- | --- | --- |
| F1 | 1 | -1.421 | -2.56 -1.06 -0.64 |
| F2 | 1 | -1.259 | -2.13 -1.02 -0.62 |
| F3 | 1 | -1.124 | -1.87 -0.84 -0.66 |
| F4 | 1 | -1.951 | -4.77 -0.75 -0.33 |
| F5 | 1 | -2.342 | -5.73 -0.82 -0.47 |
| F6 | 1 | -1.517 | -2.94 -0.92 -0.70 |
| F7 | 1 | -1.390 | -2.12 -1.41 -0.64 |
| F8 | 1 | -1.568 | -3.49 -0.76 -0.46 |
| F9 | 1 | -1.411 | -2.15 -1.61 -0.47 |
| F10 | 1 | -1.747 | -3.27 -1.03 -0.94 |
| F11 | 1 | -1.284 | -2.04 -1.25 -0.56 |
| F12 | 1 | -2.339 | -5.73 -0.81 -0.47 |
| F13 | 1 | -1.407 | -2.51 -1.06 -0.65 |
| F14 | 1 | -1.709 | -3.18 -1.42 -0.53 |
| F15 | 1 | -1.111 | -1.85 -0.82 -0.66 |
| F16 | 1 | -1.951 | -4.76 -0.75 -0.34 |
| F17 | 1 | -1.353 | -1.98 -1.22 -0.86 |
| F18 | 1 | -1.409 | -2.02 -1.19 -1.02 |
| F19 | 1 | -1.385 | -2.12 -1.40 -0.64 |
| F20 | 1 | -1.488 | -3.20 -0.80 -0.47 |
| F21 | 1 | -1.438 | -2.54 -1.20 -0.58 |
| F22 | 1 | -1.736 | -3.25 -1.02 -0.94 |
| F23 | 1 | -1.344 | -1.98 -1.19 -0.86 |
| F24 | 1 | -1.470 | -2.77 -1.23 -0.40 |
| Zr1 | 1 | 3.675 | 0.50 2.11 8.41 |
| Zr2 | 1 | 5.464 | 3.70 5.55 7.14 |
| Zr3 | 1 | 5.951 | 5.02 5.63 7.21 |
| Zr4 | 1 | 5.407 | 2.80 5.50 7.93 |
| Zr5 | 1 | 3.349 | 2.28 3.31 4.46 |
| Zr6 | 1 | 3.615 | 0.55 2.15 8.15 |
| Zr7 | 1 | 5.474 | 3.71 5.54 7.17 |
| Zr8 | 1 | 5.929 | 5.01 5.63 7.15 |
| Zr9 | 1 | 5.410 | 2.81 5.49 7.93 |
| Zr10 | 1 | 3.387 | 2.29 3.29 4.58 |
| Po1 | 1 | -1.217 | -2.09 -1.51 -0.05 |
| Po2 | 1 | -1.378 | -3.14 -0.82 -0.18 |
| Po3 | 1 | -0.715 | -1.17 -0.72 -0.25 |
| Po4 | 1 | -1.766 | -3.80 -1.43 -0.07 |
| Po5 | 1 | -1.256 | -2.27 -1.57 0.07 |
| Po6 | 1 | -1.158 | -2.61 -0.77 -0.10 |
| Po7 | 1 | -0.874 | -1.43 -0.85 -0.34 |
| Po8 | 1 | -2.144 | -4.97 -1.38 -0.08 |

The mean Born charges are -1.55 on F (nominally -1), +4.77 on Zr (nominally +4) and -1.31 on Po (nominally -2). A Born charge differs from the ion's own charge because electrons shift along the bonds as their lengths change. The nominal charges are only those assumed for the formula, and needn't be the ions' own.

## The lattice's part

In a slow field the ions move too, along the modes that were calculated for the vibrations at Γ. A mode with the mass-weighted eigenvector e has the dipole p(α) = Σ Z*(αβ) e(β)/√m, summed over the atoms, and adds 4π(e²/4πε₀) p(α) p(β)/(V ω²) to the permittivity, where e²/4πε₀ = 14.400 eV Å.

For the mode that adds most, at 34 cm⁻¹ (A), |p|² is 0.14572 e²/amu, ω² is 0.00419 eV/Å²/amu and V is 827.95 Å³. So it adds 4π × 14.400 × 0.14572/(827.95 × 0.00419) = 7.608 to the trace, or 2.536 to the mean. All the real modes that carry a dipole follow.

| cm⁻¹ | Symmetry | Dipole p (e/√amu) | Δε xx | yy | zz | yz | xz | xy | Mean |
| --- | --- | --- | --- | --- | --- | --- | --- | --- | --- |
| 33.7 | A | -0.3817 0.0047 0.0018 | 7.606 | 0.001 | 0.000 | 0.000 | -0.036 | -0.093 | 2.536 |
| 36.4 | A | -0.0359 -0.0011 -0.0342 | 0.058 | 0.000 | 0.052 | 0.002 | 0.055 | 0.002 | 0.037 |
| 38.9 | A | -0.3549 0.0078 0.0178 | 4.955 | 0.002 | 0.012 | 0.005 | -0.248 | -0.109 | 1.657 |
| 42.0 | A | 0.0632 0.0660 0.0736 | 0.134 | 0.147 | 0.182 | 0.163 | 0.156 | 0.140 | 0.154 |
| 45.5 | A | -0.0101 0.0089 -0.0349 | 0.003 | 0.002 | 0.035 | -0.009 | 0.010 | -0.003 | 0.013 |
| 56.0 | A | -0.2352 -0.0017 -0.0120 | 1.047 | 0.000 | 0.003 | 0.000 | 0.054 | 0.008 | 0.350 |
| 56.7 | A | 0.1823 0.0141 -0.0334 | 0.615 | 0.004 | 0.021 | -0.009 | -0.113 | 0.048 | 0.213 |
| 57.6 | A | -0.0508 0.0258 -0.0916 | 0.046 | 0.012 | 0.150 | -0.042 | 0.083 | -0.024 | 0.070 |
| 59.3 | A | 0.2227 -0.0008 -0.0298 | 0.837 | 0.000 | 0.015 | 0.000 | -0.112 | -0.003 | 0.284 |
| 64.5 | A | 0.0420 -0.0323 0.0120 | 0.025 | 0.015 | 0.002 | -0.006 | 0.007 | -0.019 | 0.014 |
| 66.9 | A | 0.0945 -0.0064 0.0258 | 0.119 | 0.001 | 0.009 | -0.002 | 0.032 | -0.008 | 0.043 |
| 68.2 | A | -0.0152 -0.0059 0.0559 | 0.003 | 0.000 | 0.040 | -0.004 | -0.011 | 0.001 | 0.014 |
| 70.2 | A | 0.0528 -0.0105 0.0772 | 0.034 | 0.001 | 0.072 | -0.010 | 0.049 | -0.007 | 0.036 |
| 70.8 | A | 0.0497 -0.0044 -0.0042 | 0.029 | 0.000 | 0.000 | 0.000 | -0.003 | -0.003 | 0.010 |
| 74.7 | A | -0.0606 -0.0226 0.1013 | 0.039 | 0.005 | 0.110 | -0.024 | -0.066 | 0.015 | 0.051 |
| 75.5 | A | 0.1409 -0.0069 0.0383 | 0.207 | 0.000 | 0.015 | -0.003 | 0.056 | -0.010 | 0.074 |
| 79.3 | A | -0.0608 0.0418 -0.1143 | 0.035 | 0.016 | 0.123 | -0.045 | 0.066 | -0.024 | 0.058 |
| 80.6 | A | -0.2175 -0.0105 0.0227 | 0.433 | 0.001 | 0.005 | -0.002 | -0.045 | 0.021 | 0.146 |
| 84.0 | A | 0.0335 0.0073 -0.0313 | 0.009 | 0.000 | 0.008 | -0.002 | -0.009 | 0.002 | 0.006 |
| 86.1 | A | -0.0387 0.0114 0.0312 | 0.012 | 0.001 | 0.008 | 0.003 | -0.010 | -0.004 | 0.007 |
| 87.3 | A | -0.0134 -0.0031 -0.0480 | 0.001 | 0.000 | 0.018 | 0.001 | 0.005 | 0.000 | 0.006 |
| 88.1 | A | 0.0377 -0.0009 0.0034 | 0.011 | 0.000 | 0.000 | 0.000 | 0.001 | 0.000 | 0.004 |
| 91.3 | A | 0.0480 0.0018 0.0150 | 0.016 | 0.000 | 0.002 | 0.000 | 0.005 | 0.001 | 0.006 |
| 92.1 | A | -0.0129 -0.0267 -0.1228 | 0.001 | 0.005 | 0.106 | 0.023 | 0.011 | 0.002 | 0.037 |
| 95.2 | A | 0.1714 0.0010 -0.0085 | 0.193 | 0.000 | 0.000 | 0.000 | -0.010 | 0.001 | 0.064 |
| 99.8 | A | 0.0065 -0.0014 0.0117 | 0.000 | 0.000 | 0.001 | 0.000 | 0.000 | 0.000 | 0.000 |
| 103.2 | A | -0.0071 -0.0180 -0.1135 | 0.000 | 0.002 | 0.072 | 0.011 | 0.005 | 0.001 | 0.025 |
| 109.9 | A | 0.0137 -0.0045 -0.1089 | 0.001 | 0.000 | 0.058 | 0.002 | -0.007 | 0.000 | 0.020 |
| 114.1 | A | 0.0769 0.0014 -0.0082 | 0.027 | 0.000 | 0.000 | 0.000 | -0.003 | 0.000 | 0.009 |
| 114.6 | A | 0.0022 0.0047 0.1014 | 0.000 | 0.000 | 0.047 | 0.002 | 0.001 | 0.000 | 0.016 |
| 117.4 | A | -0.2654 -0.0016 0.0262 | 0.303 | 0.000 | 0.003 | 0.000 | -0.030 | 0.002 | 0.102 |
| 121.4 | A | 0.0292 -0.0421 0.1926 | 0.003 | 0.007 | 0.150 | -0.033 | 0.023 | -0.005 | 0.053 |
| 125.2 | A | 0.0998 -0.0782 0.4789 | 0.038 | 0.023 | 0.869 | -0.142 | 0.181 | -0.030 | 0.310 |
| 125.9 | A | 1.0369 0.0029 -0.0522 | 4.034 | 0.000 | 0.010 | -0.001 | -0.203 | 0.011 | 1.348 |
| 134.1 | A | -0.0022 -0.1569 0.5791 | 0.000 | 0.081 | 1.108 | -0.300 | -0.004 | 0.001 | 0.397 |
| 141.4 | A | -0.0195 -0.1463 -0.0363 | 0.001 | 0.064 | 0.004 | 0.016 | 0.002 | 0.008 | 0.023 |
| 142.1 | A | 0.0078 0.0540 0.1426 | 0.000 | 0.009 | 0.060 | 0.023 | 0.003 | 0.001 | 0.023 |
| 143.4 | A | 0.0041 -0.1252 -0.0621 | 0.000 | 0.045 | 0.011 | 0.022 | -0.001 | -0.001 | 0.019 |
| 144.8 | A | -0.0127 -0.0217 -0.0660 | 0.000 | 0.001 | 0.012 | 0.004 | 0.002 | 0.001 | 0.005 |
| 145.8 | A | -0.0761 -0.0922 -0.2621 | 0.016 | 0.024 | 0.192 | 0.068 | 0.056 | 0.020 | 0.077 |
| 152.4 | A | 0.1539 -0.0746 -0.0785 | 0.061 | 0.014 | 0.016 | 0.015 | -0.031 | -0.029 | 0.030 |
| 155.8 | A | -0.0122 0.1362 -0.2535 | 0.000 | 0.045 | 0.157 | -0.085 | 0.008 | -0.004 | 0.068 |
| 156.6 | A | -0.0052 0.0450 -0.1382 | 0.000 | 0.005 | 0.046 | -0.015 | 0.002 | -0.001 | 0.017 |
| 160.0 | A | 0.1026 -0.0877 0.1772 | 0.024 | 0.018 | 0.073 | -0.036 | 0.042 | -0.021 | 0.038 |
| 161.2 | A | -0.1375 -0.0747 0.2052 | 0.043 | 0.013 | 0.096 | -0.035 | -0.065 | 0.024 | 0.051 |
| 163.6 | A | 0.0356 0.1113 0.1262 | 0.003 | 0.028 | 0.035 | 0.031 | 0.010 | 0.009 | 0.022 |
| 168.7 | A | 0.0018 -0.1324 -0.3876 | 0.000 | 0.037 | 0.314 | 0.107 | -0.001 | 0.000 | 0.117 |
| 175.7 | A | -0.0600 -0.1009 0.1237 | 0.007 | 0.020 | 0.029 | -0.024 | -0.014 | 0.012 | 0.019 |
| 176.8 | A | 0.1859 -0.0326 0.0414 | 0.066 | 0.002 | 0.003 | -0.003 | 0.015 | -0.012 | 0.024 |
| 180.2 | A | 0.0605 -0.2425 -0.2436 | 0.007 | 0.108 | 0.109 | 0.108 | -0.027 | -0.027 | 0.074 |
| 181.0 | A | -0.3533 -0.0373 -0.0211 | 0.227 | 0.003 | 0.001 | 0.001 | 0.014 | 0.024 | 0.077 |
| 184.8 | A | 0.0335 0.0718 0.1360 | 0.002 | 0.009 | 0.032 | 0.017 | 0.008 | 0.004 | 0.014 |
| 190.7 | A | 0.3878 -0.0214 0.1175 | 0.246 | 0.001 | 0.023 | -0.004 | 0.074 | -0.014 | 0.090 |
| 191.3 | A | -0.2848 -0.1297 0.1721 | 0.132 | 0.027 | 0.048 | -0.036 | -0.080 | 0.060 | 0.069 |
| 192.9 | A | 0.0431 -0.0365 0.2985 | 0.003 | 0.002 | 0.142 | -0.017 | 0.021 | -0.003 | 0.049 |
| 195.7 | A | -0.2583 0.2634 0.2680 | 0.104 | 0.108 | 0.111 | 0.110 | -0.107 | -0.106 | 0.108 |
| 197.1 | A | 0.7199 0.0423 0.0844 | 0.792 | 0.003 | 0.011 | 0.005 | 0.093 | 0.047 | 0.269 |
| 198.2 | A | -0.3745 -0.0126 0.0243 | 0.212 | 0.000 | 0.001 | 0.000 | -0.014 | 0.007 | 0.071 |
| 199.4 | A | 0.0194 -0.1179 -0.0471 | 0.001 | 0.021 | 0.003 | 0.008 | -0.001 | -0.003 | 0.008 |
| 203.0 | A | 0.0339 -0.0194 0.0175 | 0.002 | 0.001 | 0.000 | 0.000 | 0.001 | -0.001 | 0.001 |
| 211.1 | A | 0.2358 0.0172 0.3512 | 0.074 | 0.000 | 0.164 | 0.008 | 0.110 | 0.005 | 0.080 |
| 211.2 | A | 0.5471 -0.0430 -0.1222 | 0.399 | 0.002 | 0.020 | 0.007 | -0.089 | -0.031 | 0.140 |
| 214.2 | A | -0.0903 -0.2368 0.1349 | 0.011 | 0.073 | 0.024 | -0.041 | -0.016 | 0.028 | 0.036 |
| 221.5 | A | 0.0062 -0.2433 -0.0335 | 0.000 | 0.072 | 0.001 | 0.010 | 0.000 | -0.002 | 0.024 |
| 227.7 | A | -0.0223 0.0593 -0.3016 | 0.001 | 0.004 | 0.104 | -0.021 | 0.008 | -0.002 | 0.036 |
| 233.3 | A | -0.2831 -0.0280 0.0374 | 0.088 | 0.001 | 0.002 | -0.001 | -0.012 | 0.009 | 0.030 |
| 237.2 | A | -0.3769 0.0459 0.0164 | 0.150 | 0.002 | 0.000 | 0.001 | -0.007 | -0.018 | 0.051 |
| 240.0 | A | -0.0090 -0.1363 0.0506 | 0.000 | 0.019 | 0.003 | -0.007 | 0.000 | 0.001 | 0.007 |
| 243.8 | A | -0.0087 -0.3993 -0.0228 | 0.000 | 0.159 | 0.001 | 0.009 | 0.000 | 0.003 | 0.053 |
| 245.4 | A | -0.0540 -0.5293 -0.3391 | 0.003 | 0.277 | 0.113 | 0.177 | 0.018 | 0.028 | 0.131 |
| 245.5 | A | 0.3327 0.0845 0.0725 | 0.109 | 0.007 | 0.005 | 0.006 | 0.024 | 0.028 | 0.040 |
| 249.2 | A | 0.7186 -0.1032 0.0198 | 0.494 | 0.010 | 0.000 | -0.002 | 0.014 | -0.071 | 0.168 |
| 261.6 | A | -0.1229 -0.2122 0.0351 | 0.013 | 0.039 | 0.001 | -0.006 | -0.004 | 0.023 | 0.018 |
| 263.8 | A | -0.1141 -0.3501 0.0663 | 0.011 | 0.105 | 0.004 | -0.020 | -0.006 | 0.034 | 0.040 |
| 267.4 | A | -0.0171 0.0267 0.3299 | 0.000 | 0.001 | 0.090 | 0.007 | -0.005 | 0.000 | 0.030 |
| 272.0 | A | -0.4018 -0.0509 0.0488 | 0.130 | 0.002 | 0.002 | -0.002 | -0.016 | 0.016 | 0.045 |
| 276.6 | A | -0.0541 -0.2848 0.0080 | 0.002 | 0.063 | 0.000 | -0.002 | 0.000 | 0.012 | 0.022 |
| 278.4 | A | -0.2351 0.3000 0.0105 | 0.042 | 0.069 | 0.000 | 0.002 | -0.002 | -0.054 | 0.037 |
| 286.5 | A | -0.0064 -0.1098 -0.4091 | 0.000 | 0.009 | 0.121 | 0.033 | 0.002 | 0.001 | 0.043 |
| 291.3 | A | -0.0177 -0.3057 0.0216 | 0.000 | 0.065 | 0.000 | -0.005 | 0.000 | 0.004 | 0.022 |
| 295.9 | A | 0.3366 0.0060 -0.0248 | 0.077 | 0.000 | 0.000 | 0.000 | -0.006 | 0.001 | 0.026 |
| 299.1 | A | 0.0078 0.0545 0.7126 | 0.000 | 0.002 | 0.337 | 0.026 | 0.004 | 0.000 | 0.113 |
| 310.8 | A | 0.0018 -0.2867 -0.0973 | 0.000 | 0.051 | 0.006 | 0.017 | 0.000 | 0.000 | 0.019 |
| 313.7 | A | 0.0148 -0.2857 -0.1522 | 0.000 | 0.049 | 0.014 | 0.026 | -0.001 | -0.003 | 0.021 |
| 317.1 | A | -0.0580 -0.6391 -0.5375 | 0.002 | 0.241 | 0.171 | 0.203 | 0.018 | 0.022 | 0.138 |
| 317.9 | A | -0.1606 0.2852 0.2321 | 0.015 | 0.048 | 0.032 | 0.039 | -0.022 | -0.027 | 0.032 |
| 325.3 | A | -0.0045 0.1027 -0.0536 | 0.000 | 0.006 | 0.002 | -0.003 | 0.000 | 0.000 | 0.003 |
| 330.1 | A | -0.0867 -0.0203 0.1559 | 0.004 | 0.000 | 0.013 | -0.002 | -0.007 | 0.001 | 0.006 |
| 333.3 | A | -0.3114 -0.0270 -0.0139 | 0.052 | 0.000 | 0.000 | 0.000 | 0.002 | 0.005 | 0.017 |
| 335.4 | A | 0.0858 -0.0584 0.1940 | 0.004 | 0.002 | 0.020 | -0.006 | 0.009 | -0.003 | 0.009 |
| 344.4 | A | 0.3837 0.0498 0.0606 | 0.074 | 0.001 | 0.002 | 0.002 | 0.012 | 0.010 | 0.026 |
| 344.9 | A | -0.0249 0.3844 0.4253 | 0.000 | 0.074 | 0.090 | 0.082 | -0.005 | -0.005 | 0.055 |
| 351.2 | A | -0.0524 0.1698 0.2168 | 0.001 | 0.014 | 0.023 | 0.018 | -0.005 | -0.004 | 0.013 |
| 360.3 | A | 0.0036 -0.2365 -0.5266 | 0.000 | 0.026 | 0.127 | 0.057 | -0.001 | 0.000 | 0.051 |
| 374.6 | A | -0.3343 -0.0047 0.0084 | 0.047 | 0.000 | 0.000 | 0.000 | -0.001 | 0.001 | 0.016 |
| 378.5 | A | -0.2826 -0.0830 -0.2806 | 0.033 | 0.003 | 0.033 | 0.010 | 0.033 | 0.010 | 0.023 |
| 378.9 | A | -0.1658 0.1551 0.4765 | 0.011 | 0.010 | 0.094 | 0.031 | -0.033 | -0.011 | 0.038 |
| 387.9 | A | -0.0225 -0.0638 -0.0850 | 0.000 | 0.002 | 0.003 | 0.002 | 0.001 | 0.001 | 0.002 |
| 406.1 | A | 0.2106 -0.0470 0.0006 | 0.016 | 0.001 | 0.000 | 0.000 | 0.000 | -0.004 | 0.006 |
| 409.8 | A | 0.0345 0.2994 0.1738 | 0.000 | 0.032 | 0.011 | 0.018 | 0.002 | 0.004 | 0.014 |
| 413.0 | A | -0.3648 0.0428 -0.0114 | 0.046 | 0.001 | 0.000 | 0.000 | 0.001 | -0.005 | 0.016 |
| 416.6 | A | -0.0639 -0.0622 -0.0011 | 0.001 | 0.001 | 0.000 | 0.000 | 0.000 | 0.001 | 0.001 |
| 423.9 | A | 0.0335 0.7550 -0.3611 | 0.000 | 0.189 | 0.043 | -0.090 | -0.004 | 0.008 | 0.077 |
| 435.2 | A | -0.0184 0.6284 -0.2511 | 0.000 | 0.124 | 0.020 | -0.050 | 0.001 | -0.004 | 0.048 |
| 442.5 | A | 0.3419 -0.0845 0.1261 | 0.035 | 0.002 | 0.005 | -0.003 | 0.013 | -0.009 | 0.014 |
| 450.5 | A | 0.2509 0.2382 -0.2133 | 0.018 | 0.017 | 0.013 | -0.015 | -0.016 | 0.018 | 0.016 |
| 452.8 | A | 0.0301 -0.6741 0.3179 | 0.000 | 0.132 | 0.029 | -0.062 | 0.003 | -0.006 | 0.054 |
| 463.2 | A | -0.2506 0.0160 0.2137 | 0.017 | 0.000 | 0.013 | 0.001 | -0.015 | -0.001 | 0.010 |
| 474.5 | A | -0.3290 0.0206 -0.3596 | 0.029 | 0.000 | 0.034 | -0.002 | 0.031 | -0.002 | 0.021 |
| 475.4 | A | -0.0152 0.0714 2.0323 | 0.000 | 0.001 | 1.086 | 0.038 | -0.008 | 0.000 | 0.362 |
| 492.7 | A | -0.8517 0.0797 -0.0922 | 0.178 | 0.002 | 0.002 | -0.002 | 0.019 | -0.017 | 0.060 |
| 495.2 | A | -0.4259 -0.3637 0.0841 | 0.044 | 0.032 | 0.002 | -0.007 | -0.009 | 0.038 | 0.026 |
| 498.2 | A | -1.3281 0.0595 0.0703 | 0.422 | 0.001 | 0.001 | 0.001 | -0.022 | -0.019 | 0.141 |
| 504.4 | A | -0.0104 -0.0537 -0.0362 | 0.000 | 0.001 | 0.000 | 0.000 | 0.000 | 0.000 | 0.000 |
| 505.2 | A | -0.0026 -0.0847 0.7245 | 0.000 | 0.002 | 0.122 | -0.014 | 0.000 | 0.000 | 0.041 |
| 506.2 | A | -0.0429 0.1912 -1.1529 | 0.000 | 0.008 | 0.308 | -0.051 | 0.011 | -0.002 | 0.106 |
| 511.0 | A | -0.0016 0.0836 -1.0766 | 0.000 | 0.002 | 0.264 | -0.020 | 0.000 | 0.000 | 0.088 |
| 513.6 | A | -0.0635 -0.0668 0.3263 | 0.001 | 0.001 | 0.024 | -0.005 | -0.005 | 0.001 | 0.009 |
| 519.8 | A | -0.2436 0.0584 0.2231 | 0.013 | 0.001 | 0.011 | 0.003 | -0.012 | -0.003 | 0.008 |
| 523.7 | A | 0.2793 0.0359 0.1688 | 0.017 | 0.000 | 0.006 | 0.001 | 0.010 | 0.002 | 0.008 |
| 565.4 | A | -0.1744 0.0094 0.0002 | 0.006 | 0.000 | 0.000 | 0.000 | 0.000 | 0.000 | 0.002 |
| 569.7 | A | -0.0018 -0.3712 0.0627 | 0.000 | 0.025 | 0.001 | -0.004 | 0.000 | 0.000 | 0.009 |
| 606.3 | A | -0.1207 -0.0075 0.0194 | 0.002 | 0.000 | 0.000 | 0.000 | 0.000 | 0.000 | 0.001 |

With ε∞, the static permittivity is:

```
38.832  -0.085  -0.075
-0.085   7.594  -0.045
-0.075  -0.045  13.827
```

Its principal values are 7.59, 13.83 and 38.83, with a mean of 20.08, of which the lattice gives 61%. It is the value at fixed cell shape, harmonic and at 0 K.

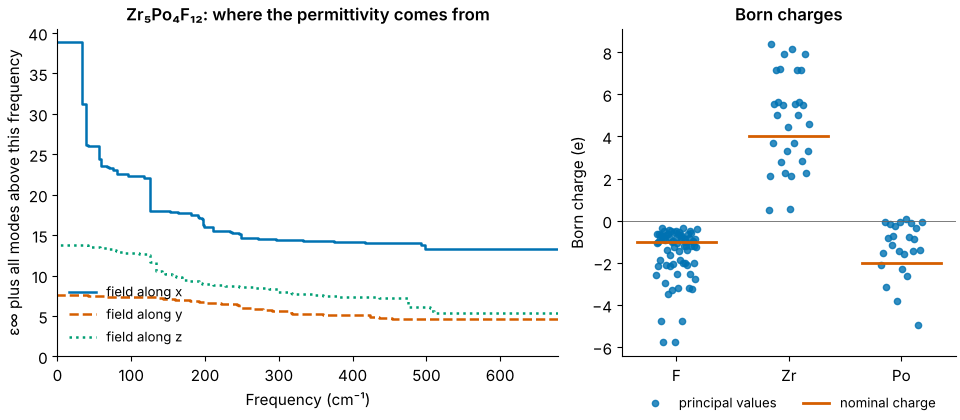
Left: the diagonal entries of the permittivity of polymorph S2 of Zr5Po4F12, as ε∞ plus what each real polar mode adds, summed from the highest mode down, so that they reach the static values at zero frequency. Right: the three principal values of the Born charge of each site, by element.

## Longitudinal modes

A long longitudinal wave of polarisation carries its own field, which stiffens it. For a wave along the unit vector q, the dynamical matrix gains 4π(e²/4πε₀) (q·p)(q·p)′/(V q·ε∞·q) between any two polar modes. The table has the polar modes' frequencies in cm⁻¹, in order, without that field and for waves along each axis. A row needn't be one mode throughout, since the field mixes them.

| No field | q along x | q along y | q along z |
| --- | --- | --- | --- |
| 33.7 | 35.7 | 33.7 | 33.7 |
| 36.4 | 36.4 | 36.4 | 36.5 |
| 38.9 | 41.8 | 38.9 | 38.9 |
| 42.0 | 43.8 | 42.4 | 42.3 |
| 45.5 | 45.5 | 45.5 | 45.6 |
| 56.0 | 56.4 | 56.0 | 56.0 |
| 56.7 | 57.4 | 56.7 | 56.7 |
| 57.6 | 57.8 | 57.6 | 57.9 |
| 59.3 | 61.4 | 59.3 | 59.4 |
| 64.5 | 64.6 | 64.6 | 64.5 |
| 66.9 | 67.2 | 66.9 | 67.0 |
| 68.2 | 68.2 | 68.2 | 68.3 |
| 70.2 | 70.2 | 70.2 | 70.4 |
| 70.8 | 70.8 | 70.8 | 70.8 |
| 74.7 | 74.7 | 74.7 | 74.9 |
| 75.5 | 75.8 | 75.5 | 75.5 |
| 79.3 | 79.4 | 79.4 | 79.7 |
| 80.6 | 81.5 | 80.6 | 80.6 |
| 84.0 | 84.0 | 84.0 | 84.0 |
| 86.1 | 86.2 | 86.1 | 86.2 |
| 87.3 | 87.3 | 87.3 | 87.4 |
| 88.1 | 88.2 | 88.1 | 88.1 |
| 91.3 | 91.3 | 91.3 | 91.3 |
| 92.1 | 92.1 | 92.1 | 92.4 |
| 95.2 | 95.6 | 95.2 | 95.2 |
| 99.8 | 99.8 | 99.8 | 99.8 |
| 103.2 | 103.2 | 103.2 | 103.4 |
| 109.9 | 109.9 | 109.9 | 110.1 |
| 114.1 | 114.1 | 114.1 | 114.1 |
| 114.6 | 114.6 | 114.6 | 114.7 |
| 117.4 | 117.8 | 117.4 | 117.5 |
| 121.4 | 121.4 | 121.4 | 121.7 |
| 125.2 | 125.2 | 125.4 | 125.8 |
| 125.9 | 134.1 | 125.9 | 127.6 |
| 134.1 | 138.9 | 134.7 | 139.5 |
| 141.4 | 141.4 | 141.7 | 141.4 |
| 142.1 | 142.1 | 142.2 | 142.6 |
| 143.4 | 143.4 | 143.8 | 143.5 |
| 144.8 | 144.8 | 144.8 | 144.9 |
| 145.8 | 146.0 | 146.1 | 147.9 |
| 152.4 | 152.8 | 152.5 | 152.5 |
| 155.8 | 155.8 | 156.2 | 156.3 |
| 156.6 | 156.6 | 156.7 | 157.4 |
| 160.0 | 160.1 | 160.1 | 160.3 |
| 161.2 | 161.4 | 161.3 | 162.2 |
| 163.6 | 163.6 | 163.9 | 164.0 |
| 168.7 | 168.7 | 169.1 | 172.0 |
| 175.7 | 175.8 | 175.9 | 176.1 |
| 176.8 | 177.0 | 176.8 | 176.8 |
| 180.2 | 180.3 | 180.9 | 180.9 |
| 181.0 | 181.8 | 181.5 | 181.5 |
| 184.8 | 184.8 | 184.9 | 185.2 |
| 190.7 | 191.0 | 190.7 | 190.8 |
| 191.3 | 192.0 | 191.5 | 191.6 |
| 192.9 | 192.9 | 192.9 | 194.1 |
| 195.7 | 195.8 | 196.9 | 197.0 |
| 197.1 | 198.0 | 197.3 | 198.2 |
| 198.2 | 199.4 | 198.3 | 198.5 |
| 199.4 | 202.9 | 199.8 | 199.5 |
| 203.0 | 203.6 | 203.0 | 203.0 |
| 211.1 | 211.1 | 211.1 | 211.2 |
| 211.2 | 214.1 | 211.2 | 213.2 |
| 214.2 | 216.8 | 215.1 | 215.2 |
| 221.5 | 221.5 | 222.5 | 221.5 |
| 227.7 | 227.7 | 227.7 | 229.3 |
| 233.3 | 233.8 | 233.3 | 233.3 |
| 237.2 | 238.5 | 237.2 | 237.2 |
| 240.0 | 240.0 | 240.1 | 240.0 |
| 243.8 | 243.8 | 244.3 | 243.8 |
| 245.4 | 245.4 | 245.5 | 245.5 |
| 245.5 | 246.1 | 248.9 | 247.2 |
| 249.2 | 255.8 | 251.8 | 249.2 |
| 261.6 | 261.8 | 262.0 | 261.6 |
| 263.8 | 264.0 | 266.5 | 263.8 |
| 267.4 | 267.4 | 267.5 | 268.7 |
| 272.0 | 273.9 | 272.0 | 272.0 |
| 276.6 | 276.6 | 277.2 | 276.6 |
| 278.4 | 279.3 | 280.9 | 278.4 |
| 286.5 | 286.5 | 286.7 | 287.9 |
| 291.3 | 291.3 | 293.0 | 291.3 |
| 295.9 | 297.1 | 295.9 | 295.9 |
| 299.1 | 299.1 | 299.1 | 304.1 |
| 310.8 | 310.8 | 311.3 | 310.9 |
| 313.7 | 313.7 | 314.2 | 313.9 |
| 317.1 | 317.1 | 317.7 | 317.7 |
| 317.9 | 318.1 | 324.9 | 321.9 |
| 325.3 | 325.3 | 328.5 | 325.4 |
| 330.1 | 330.2 | 330.2 | 330.5 |
| 333.3 | 333.9 | 333.3 | 333.3 |
| 335.4 | 335.5 | 335.5 | 335.8 |
| 344.4 | 344.9 | 344.4 | 344.4 |
| 344.9 | 345.5 | 348.0 | 346.7 |
| 351.2 | 351.2 | 352.3 | 351.8 |
| 360.3 | 360.3 | 361.8 | 363.3 |
| 374.6 | 375.2 | 374.6 | 374.6 |
| 378.5 | 378.8 | 378.6 | 378.6 |
| 378.9 | 379.5 | 379.4 | 382.2 |
| 387.9 | 387.9 | 387.9 | 388.0 |
| 406.1 | 406.3 | 406.1 | 406.1 |
| 409.8 | 409.8 | 410.6 | 410.0 |
| 413.0 | 413.7 | 413.0 | 413.0 |
| 416.6 | 416.6 | 416.6 | 416.6 |
| 423.9 | 423.9 | 428.5 | 424.7 |
| 435.2 | 435.2 | 441.2 | 435.6 |
| 442.5 | 443.0 | 442.9 | 442.6 |
| 450.5 | 450.8 | 450.8 | 450.7 |
| 452.8 | 452.8 | 463.2 | 453.2 |
| 463.2 | 463.5 | 467.2 | 463.3 |
| 474.5 | 474.9 | 474.5 | 474.5 |
| 475.4 | 475.4 | 475.7 | 491.8 |
| 492.7 | 493.7 | 492.7 | 493.0 |
| 495.2 | 495.5 | 497.9 | 495.3 |
| 498.2 | 504.4 | 498.8 | 498.3 |
| 504.4 | 505.2 | 504.4 | 504.4 |
| 505.2 | 506.2 | 505.3 | 505.5 |
| 506.2 | 510.0 | 507.5 | 509.2 |
| 511.0 | 511.0 | 511.3 | 513.5 |
| 513.6 | 513.7 | 513.8 | 519.7 |
| 519.8 | 520.4 | 519.9 | 523.5 |
| 523.7 | 524.5 | 523.7 | 565.4 |
| 565.4 | 565.5 | 565.4 | 569.5 |
| 569.7 | 569.7 | 571.9 | 587.6 |
| 606.3 | 606.4 | 606.3 | 606.3 |

The Lyddane–Sachs–Teller relation checks the bookkeeping: the product of the squared frequencies with the field, over that without it, has to equal ε(0)/ε∞ along q. Along x the product is 2.918, and 38.832/13.310 = 2.918. Along y the product is 1.658, and 7.594/4.579 = 1.658. Along z the product is 2.575, and 13.827/5.371 = 2.575.

Over all directions the highest polar vibration reaches 606 cm⁻¹, against 606 without the field.

## Error bars

The mean of ε∞ is 7.75 ± 0.48. Worked out again, it changes by 0.480 with ε∞ raised by the program's estimate of its error.

The mean static permittivity is 20.1 ± 1.1. Worked out again, it changes by 0.45 with every frequency raised by 1.81%, as the tests moved the first frozen mode, with its noise added in quadrature; by 0.84 with the Born charges raised by the program's estimate of their error; by 0.48 with ε∞ raised by the program's estimate of its error. In quadrature those give 1.06.

By our DFT code's own warning the response is unsettled on its k-mesh, so the true error from the mesh may be several times these bars.

The error bars are numerical, and rounded up. They leave out the functional's own error, which is usually the larger, and all effects of temperature.

```
Our DFT code, r²SCAN, ε∞ and the Born charges: 42 atoms (P1 at rest), 4×4×2 k-points, 500 eV, 9.1 min on one NVIDIA GB200 GPU
```

## Limits

The static value is harmonic, at 0 K and fixed cell shape, and leaves out any conduction by ions or electrons. The gap in r²SCAN is 0.54 eV. Such functionals usually make gaps too narrow, which makes ε∞ too high. At a narrow gap ε∞ converges slowly with the k-points, and our DFT code's own estimate of that error, on which the error bars rest, can be too small.

Further known sources of error: the mesh of k-points or wave vectors.
